# Molecular dynamics: survival, melting and thermal motion: La2GaCu10Si5Sb6, polymorph F1 (part 1 of 2)

La2GaCu10Si5Sb6 is treated as an alloy, with no charges.

Classical molecular dynamics in a learned interatomic potential, by velocity Verlet with stochastic rescaling of the velocities and of the cell, which sample the constant-temperature, constant-pressure ensemble. It asks whether the structure survives heat, where it melts, and how its atoms move. The nuclei are classical, which overstates the heat capacity and the expansion of light or stiffly bound atoms near room temperature, and understates their motion. The potential has no explicit electrons. The runs last tens of picoseconds in small boxes, so surviving them shows that nothing happens quickly, and says nothing of slow decomposition.

Polymorph F1 has several orderings. Only F1-1 was run, and it stands for orderings that have 100% of the weight at 300 K. No run is long enough for the orderings to come to equilibrium, so each keeps the one that it began with unless atoms are seen to move.

## The box

Relaxed again in the learned potential, the cell has 24 atoms, with a = 4.123, b = 6.122 and c = 18.271 Å, α = 94.5°, β = 90.0° and γ = 109.7°. Its volume is 18.032 Å³ per atom, 1.0% less than in r²SCAN+rVV10. This is the smallest cell with its shortest edges, and all directions below refer to it.

| Atom | Element | x | y | z |
| --- | --- | --- | --- | --- |
| 1 | Si | 0.1282 | 0.2563 | 0.6172 |
| 2 | Si | 0.9200 | 0.8401 | 0.6231 |
| 3 | Si | 0.5260 | 0.0519 | 0.0413 |
| 4 | Si | 0.4004 | 0.8009 | 0.5423 |
| 5 | Si | 0.6077 | 0.2155 | 0.5347 |
| 6 | Cu | 0.6321 | 0.2642 | 0.4016 |
| 7 | Cu | 0.4563 | 0.9126 | 0.3050 |
| 8 | Cu | 0.8184 | 0.6368 | 0.4953 |
| 9 | Cu | 0.3544 | 0.7089 | 0.9645 |
| 10 | Cu | 0.9337 | 0.8673 | 0.0694 |
| 11 | Cu | 0.5009 | 0.0018 | 0.1652 |
| 12 | Cu | 0.7087 | 0.4175 | 0.6629 |
| 13 | Cu | 0.3404 | 0.6808 | 0.6731 |
| 14 | Cu | 0.1880 | 0.3761 | 0.4854 |
| 15 | Cu | 0.8966 | 0.7932 | 0.7538 |
| 16 | Ga | 0.6574 | 0.3148 | 0.2597 |
| 17 | Sb | 0.5562 | 0.1124 | 0.7633 |
| 18 | Sb | 0.2489 | 0.4979 | 0.3442 |
| 19 | Sb | 0.8988 | 0.7976 | 0.2125 |
| 20 | Sb | 0.3054 | 0.6108 | 0.8228 |
| 21 | Sb | 0.9776 | 0.9553 | 0.4013 |
| 22 | Sb | 0.7307 | 0.4614 | 0.9872 |
| 23 | La | 0.0408 | 0.0816 | 0.9049 |
| 24 | La | 0.2036 | 0.4073 | 0.1292 |

It was repeated 4×3×1 times, which gives 288 atoms and a box 15.5 Å wide at its narrowest. The time step was 3 fs, set by the lightest atom.

## Heating until it flows

Three independent runs began at 100 K and were heated at 20 K/ps at zero pressure, with the cell free to change size and shape. The first run's table has every element. Each row is a mean over 2 ps. An element's order is the projection of its 20 strongest Bragg amplitudes on those of the crystal at rest, Re Σ F(hkl) F₀(hkl)* / Σ |F₀(hkl)|². Vibration lowers it gently, and melting takes it to 0. Its move is the mean squared shift, in Å², of its atoms' mean positions since two rows before. The order counts as lost from where its mean over the atoms stays under 0.25, which sliding layers or turning groups can bring about too. The box flows from where every element's move stays over 1.5 Å².

| T (K) | Enthalpy (meV/atom) | V (Å³/atom) | Si order | Cu order | Ga order | Sb order | La order | Mean order | Si move | Cu move | Ga move | Sb move | La move |
| --- | --- | --- | --- | --- | --- | --- | --- | --- | --- | --- | --- | --- | --- |
| 120 | 0.0 | 18.119 | 0.99 | 0.99 | 1.00 | 0.99 | 1.00 | 0.99 | 0.00 | 0.00 | 0.00 | 0.00 | 0.00 |
| 160 | 11.6 | 18.175 | 0.99 | 0.98 | 0.99 | 0.99 | 0.99 | 0.99 | 0.00 | 0.00 | 0.00 | 0.00 | 0.00 |
| 199 | 23.4 | 18.198 | 0.99 | 0.98 | 0.99 | 0.98 | 0.99 | 0.98 | 0.00 | 0.00 | 0.00 | 0.00 | 0.00 |
| 239 | 32.7 | 18.224 | 0.98 | 0.97 | 0.99 | 0.98 | 0.99 | 0.98 | 0.00 | 0.00 | 0.00 | 0.00 | 0.00 |
| 279 | 44.8 | 18.301 | 0.98 | 0.97 | 0.99 | 0.98 | 0.99 | 0.97 | 0.00 | 0.00 | 0.00 | 0.00 | 0.00 |
| 319 | 52.8 | 18.300 | 0.98 | 0.96 | 0.99 | 0.97 | 0.99 | 0.97 | 0.00 | 0.00 | 0.00 | 0.00 | 0.00 |
| 358 | 65.8 | 18.372 | 0.97 | 0.95 | 0.98 | 0.96 | 0.98 | 0.96 | 0.00 | 0.00 | 0.00 | 0.00 | 0.00 |
| 398 | 75.8 | 18.346 | 0.97 | 0.95 | 0.98 | 0.96 | 0.98 | 0.96 | 0.00 | 0.00 | 0.00 | 0.00 | 0.00 |
| 438 | 83.4 | 18.461 | 0.96 | 0.95 | 0.98 | 0.96 | 0.98 | 0.96 | 0.00 | 0.00 | 0.00 | 0.00 | 0.00 |
| 478 | 93.8 | 18.413 | 0.96 | 0.94 | 0.98 | 0.95 | 0.98 | 0.95 | 0.00 | 0.00 | 0.00 | 0.00 | 0.00 |
| 518 | 107.0 | 18.468 | 0.95 | 0.93 | 0.98 | 0.95 | 0.98 | 0.94 | 0.00 | 0.00 | 0.00 | 0.00 | 0.00 |
| 557 | 122.9 | 18.546 | 0.94 | 0.92 | 0.98 | 0.94 | 0.97 | 0.93 | 0.00 | 0.00 | 0.00 | 0.00 | 0.00 |
| 597 | 129.4 | 18.604 | 0.94 | 0.92 | 0.98 | 0.94 | 0.97 | 0.94 | 0.00 | 0.00 | 0.00 | 0.00 | 0.00 |
| 637 | 144.5 | 18.564 | 0.94 | 0.91 | 0.98 | 0.93 | 0.97 | 0.93 | 0.00 | 0.00 | 0.00 | 0.00 | 0.00 |
| 677 | 150.2 | 18.603 | 0.95 | 0.91 | 0.97 | 0.93 | 0.97 | 0.93 | 0.00 | 0.00 | 0.00 | 0.00 | 0.00 |
| 716 | 163.7 | 18.692 | 0.94 | 0.90 | 0.97 | 0.92 | 0.96 | 0.92 | 0.00 | 0.00 | 0.00 | 0.00 | 0.00 |
| 756 | 171.3 | 18.660 | 0.93 | 0.89 | 0.97 | 0.91 | 0.96 | 0.91 | 0.00 | 0.00 | 0.01 | 0.00 | 0.00 |
| 796 | 190.6 | 18.808 | 0.92 | 0.87 | 0.95 | 0.90 | 0.96 | 0.90 | 0.00 | 0.00 | 0.00 | 0.00 | 0.00 |
| 836 | 201.1 | 18.879 | 0.92 | 0.86 | 0.94 | 0.89 | 0.96 | 0.89 | 0.00 | 0.01 | 0.01 | 0.01 | 0.00 |
| 876 | 210.4 | 18.865 | 0.91 | 0.86 | 0.94 | 0.89 | 0.96 | 0.89 | 0.00 | 0.05 | 0.02 | 0.01 | 0.00 |
| 915 | 227.8 | 18.940 | 0.90 | 0.84 | 0.94 | 0.88 | 0.95 | 0.88 | 0.00 | 0.07 | 0.02 | 0.02 | 0.01 |
| 955 | 239.2 | 18.932 | 0.89 | 0.83 | 0.94 | 0.87 | 0.95 | 0.87 | 0.01 | 0.03 | 0.03 | 0.01 | 0.01 |
| 995 | 260.3 | 19.080 | 0.89 | 0.81 | 0.94 | 0.87 | 0.95 | 0.86 | 0.01 | 0.09 | 0.03 | 0.01 | 0.00 |
| 1035 | 264.1 | 19.193 | 0.88 | 0.80 | 0.91 | 0.86 | 0.94 | 0.85 | 0.01 | 0.09 | 0.07 | 0.02 | 0.01 |
| 1074 | 288.5 | 19.126 | 0.85 | 0.75 | 0.90 | 0.84 | 0.94 | 0.81 | 0.01 | 0.25 | 0.10 | 0.03 | 0.01 |
| 1114 | 292.2 | 19.227 | 0.85 | 0.77 | 0.89 | 0.83 | 0.94 | 0.82 | 0.01 | 0.31 | 0.09 | 0.03 | 0.01 |
| 1154 | 313.6 | 19.259 | 0.84 | 0.74 | 0.86 | 0.82 | 0.93 | 0.80 | 0.02 | 0.25 | 0.13 | 0.03 | 0.01 |
| 1194 | 348.4 | 19.533 | 0.78 | 0.66 | 0.83 | 0.77 | 0.92 | 0.74 | 0.06 | 0.45 | 0.19 | 0.08 | 0.02 |
| 1234 | 393.1 | 19.787 | 0.41 | 0.36 | 0.69 | 0.59 | 0.90 | 0.49 | 1.42 | 1.90 | 1.40 | 0.48 | 0.03 |
| 1273 | 440.3 | 20.077 | 0.26 | 0.23 | 0.45 | 0.45 | 0.86 | 0.35 | 6.93 | 6.29 | 3.74 | 1.53 | 0.06 |
| 1313 | 459.7 | 20.241 | 0.19 | 0.21 | 0.20 | 0.43 | 0.85 | 0.31 | 9.99 | 8.47 | 9.60 | 2.88 | 0.06 |
| 1353 | 457.3 | 20.282 | 0.22 | 0.25 | 0.16 | 0.41 | 0.86 | 0.33 | 10.03 | 10.52 | 11.83 | 3.73 | 0.09 |
| 1393 | 477.8 | 20.242 | 0.21 | 0.26 | 0.15 | 0.40 | 0.84 | 0.33 | 10.59 | 10.05 | 11.82 | 3.14 | 0.09 |
| 1433 | 497.0 | 20.335 | 0.17 | 0.19 | 0.08 | 0.30 | 0.80 | 0.26 | 11.24 | 10.95 | 11.78 | 2.90 | 0.12 |
| 1472 | 519.3 | 20.588 | 0.16 | 0.16 | 0.08 | 0.19 | 0.67 | 0.21 | 12.77 | 12.31 | 15.89 | 4.65 | 0.44 |
| 1512 | 535.6 | 20.532 | 0.10 | 0.04 | 0.04 | 0.09 | 0.31 | 0.09 | 10.64 | 11.77 | 13.67 | 5.19 | 1.83 |
| 1552 | 550.1 | 20.633 | 0.03 | 0.00 | 0.06 | 0.06 | 0.13 | 0.03 | 17.41 | 13.56 | 12.06 | 5.03 | 3.26 |
| 1592 | 600.1 | 20.863 | 0.04 | 0.01 | 0.03 | 0.04 | 0.03 | 0.02 | 17.64 | 14.54 | 14.44 | 7.46 | 5.69 |
| 1631 | 623.1 | 21.252 | 0.05 | 0.02 | 0.01 | 0.01 | 0.03 | 0.02 | 15.29 | 20.41 | 16.15 | 11.25 | 5.41 |
| 1671 | 624.5 | 21.017 | 0.03 | -0.01 | 0.01 | -0.01 | 0.04 | 0.00 | 15.38 | 20.53 | 15.97 | 10.58 | 6.44 |
| 1711 | 613.8 | 20.837 | 0.01 | 0.01 | 0.00 | 0.00 | 0.06 | 0.01 | 22.02 | 21.02 | 22.19 | 9.50 | 8.48 |

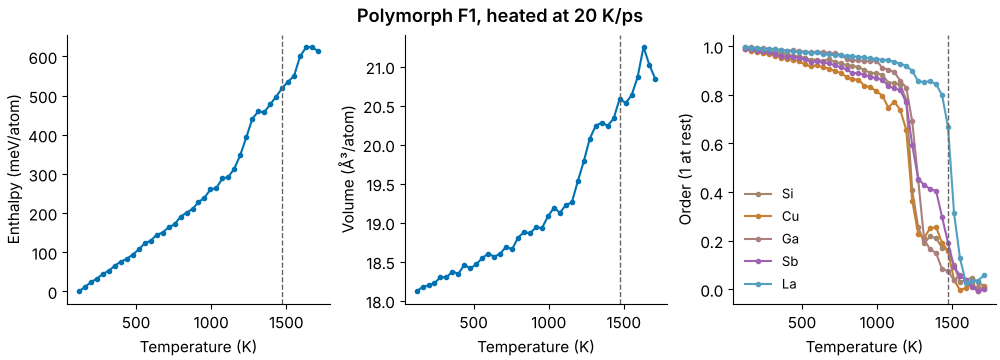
The enthalpy (from the first point), volume and each element's order as polymorph F1 is heated at 20 K/ps in the learned potential. The dashed line, at 1472 K, is where the order's mean over the atoms falls under 0.25 for good.

Heated at 20 K/ps, the crystal lost its order at about 1472 K, and all its atoms flowed from about 1512 K. A perfect crystal with no surface superheats at this rate, so it would melt below where it flowed.

Another run, with the order's mean over the atoms, and the least move among the elements:

| T (K) | Enthalpy (meV/atom) | V (Å³/atom) | Mean order | Move |
| --- | --- | --- | --- | --- |
| 120 | 0.0 | 18.096 | 0.99 | 0.00 |
| 160 | 11.3 | 18.162 | 0.98 | 0.00 |
| 199 | 21.4 | 18.216 | 0.98 | 0.00 |
| 239 | 31.4 | 18.238 | 0.98 | 0.00 |
| 279 | 39.6 | 18.265 | 0.97 | 0.00 |
| 319 | 50.3 | 18.315 | 0.97 | 0.00 |
| 358 | 64.6 | 18.329 | 0.97 | 0.00 |
| 398 | 73.7 | 18.389 | 0.96 | 0.00 |
| 438 | 85.1 | 18.421 | 0.95 | 0.00 |
| 478 | 99.8 | 18.454 | 0.95 | 0.00 |
| 518 | 107.9 | 18.513 | 0.95 | 0.00 |
| 557 | 121.3 | 18.585 | 0.94 | 0.00 |
| 597 | 128.7 | 18.558 | 0.94 | 0.00 |
| 637 | 141.0 | 18.630 | 0.94 | 0.00 |
| 677 | 154.2 | 18.676 | 0.92 | 0.00 |
| 716 | 165.0 | 18.695 | 0.92 | 0.00 |
| 756 | 168.0 | 18.657 | 0.92 | 0.00 |
| 796 | 187.6 | 18.851 | 0.91 | 0.00 |
| 836 | 204.4 | 18.797 | 0.90 | 0.00 |
| 876 | 205.2 | 18.812 | 0.90 | 0.00 |
| 915 | 223.2 | 18.918 | 0.88 | 0.00 |
| 955 | 230.2 | 18.933 | 0.88 | 0.00 |
| 995 | 255.8 | 19.088 | 0.86 | 0.00 |
| 1035 | 258.8 | 18.990 | 0.85 | 0.01 |
| 1074 | 286.8 | 19.161 | 0.82 | 0.01 |
| 1114 | 317.0 | 19.381 | 0.75 | 0.01 |
| 1154 | 341.5 | 19.635 | 0.72 | 0.01 |
| 1194 | 355.6 | 19.497 | 0.66 | 0.02 |
| 1234 | 389.8 | 19.716 | 0.46 | 0.03 |
| 1273 | 427.5 | 20.026 | 0.38 | 0.07 |
| 1313 | 449.8 | 20.058 | 0.31 | 0.13 |
| 1353 | 473.6 | 20.188 | 0.30 | 0.08 |
| 1393 | 491.3 | 20.239 | 0.26 | 0.19 |
| 1433 | 526.9 | 20.565 | 0.17 | 0.73 |
| 1472 | 556.0 | 20.800 | 0.04 | 2.42 |
| 1512 | 559.8 | 20.674 | 0.02 | 4.46 |
| 1552 | 559.8 | 20.614 | 0.00 | 5.46 |
| 1592 | 593.5 | 20.898 | 0.01 | 6.41 |
| 1631 | 597.1 | 20.823 | 0.01 | 8.71 |

Another run, with the order's mean over the atoms, and the least move among the elements:

| T (K) | Enthalpy (meV/atom) | V (Å³/atom) | Mean order | Move |
| --- | --- | --- | --- | --- |
| 120 | 0.0 | 18.132 | 0.99 | 0.00 |
| 160 | 9.3 | 18.148 | 0.99 | 0.00 |
| 199 | 20.3 | 18.184 | 0.98 | 0.00 |
| 239 | 30.1 | 18.218 | 0.98 | 0.00 |
| 279 | 41.8 | 18.192 | 0.97 | 0.00 |
| 319 | 52.3 | 18.274 | 0.97 | 0.00 |
| 358 | 62.8 | 18.378 | 0.96 | 0.00 |
| 398 | 76.1 | 18.419 | 0.96 | 0.00 |
| 438 | 89.5 | 18.467 | 0.95 | 0.00 |
| 478 | 97.4 | 18.432 | 0.95 | 0.00 |
| 518 | 106.2 | 18.570 | 0.95 | 0.00 |
| 557 | 125.4 | 18.526 | 0.93 | 0.00 |
| 597 | 126.7 | 18.579 | 0.94 | 0.00 |
| 637 | 138.3 | 18.599 | 0.93 | 0.00 |
| 677 | 143.4 | 18.587 | 0.93 | 0.00 |
| 716 | 166.3 | 18.738 | 0.92 | 0.00 |
| 756 | 176.3 | 18.659 | 0.91 | 0.00 |
| 796 | 181.3 | 18.664 | 0.91 | 0.00 |
| 836 | 200.5 | 18.776 | 0.89 | 0.00 |
| 876 | 213.4 | 18.924 | 0.89 | 0.00 |
| 915 | 227.1 | 18.910 | 0.88 | 0.00 |
| 955 | 237.5 | 18.865 | 0.87 | 0.00 |
| 995 | 260.0 | 19.099 | 0.84 | 0.01 |
| 1035 | 256.4 | 19.030 | 0.86 | 0.01 |
| 1074 | 270.0 | 19.105 | 0.85 | 0.01 |
| 1114 | 300.1 | 19.263 | 0.80 | 0.01 |
| 1154 | 326.4 | 19.396 | 0.76 | 0.01 |
| 1194 | 365.3 | 19.728 | 0.63 | 0.02 |
| 1234 | 412.4 | 19.939 | 0.44 | 0.04 |
| 1273 | 418.6 | 20.052 | 0.39 | 0.05 |
| 1313 | 436.8 | 20.091 | 0.35 | 0.04 |
| 1353 | 444.0 | 20.156 | 0.35 | 0.06 |
| 1393 | 481.0 | 20.301 | 0.29 | 0.09 |
| 1433 | 512.2 | 20.455 | 0.25 | 0.28 |
| 1472 | 519.4 | 20.347 | 0.21 | 0.48 |
| 1512 | 528.3 | 20.567 | 0.16 | 0.97 |
| 1552 | 573.4 | 20.951 | 0.08 | 1.77 |
| 1592 | 574.2 | 20.813 | 0.01 | 4.10 |
| 1631 | 613.2 | 21.074 | 0.02 | 4.76 |
| 1671 | 634.5 | 21.127 | 0.01 | 8.96 |
| 1711 | 608.9 | 21.140 | 0.02 | 8.42 |
| 1751 | 624.8 | 21.125 | 0.01 | 6.91 |

Read in the same way, the runs give:

| Run | Order lost (K) | Flows (K) |
| --- | --- | --- |
| 1 | 1472 | 1512 |
| 2 | 1433 | 1472 |
| 3 | 1472 | 1552 |

Over 3 independent heating runs the order was lost at 1459 ± 20 K. That error is the runs' scatter, and leaves out the potential's own. It is the standard error of the mean, or half the step between rows if that is larger.

## The crystal beside its own melt

A second copy of the box was melted, and cooled to 1070 K. That melt and the crystal were each followed there for 8 ps at zero pressure. The enthalpy is from the crystal at rest. Errors are from five blocks, and are doubled, since blocks so short are correlated.

|  | Enthalpy (meV/atom) | V (Å³/atom) |
| --- | --- | --- |
| Crystal | 318.8 ± 7.6 | 19.224 ± 0.077 |
| Melt | 440.6 ± 9.8 | 20.052 ± 0.064 |

So the heat of melting at that temperature is 440.6 − 318.8 = 122 ± 12 meV per atom, and the volume changes by 20.052/19.224 − 1 = 4%. A melt that is thick at that temperature may not have had time to settle, which those errors leave out.

A surface takes away the barrier to melting, so such a melt was stacked on a slab of the crystal 37.4 Å thick, cut across the c axis where that leaves the least dipole. That gave 864 atoms, 58.2 Å long, with two interfaces of 295 Å². Copies settled for 4 ps at each temperature and then ran for 40 ps at zero pressure. Melting takes up heat and freezing gives it out, so the enthalpy shows which side grows. The table has it in meV per atom, from the mean of each run's first three values.

| Time (ps) | 540 K | 650 K | 760 K | 870 K | 980 K | 1090 K | 1190 K | 1300 K | 1410 K |
| --- | --- | --- | --- | --- | --- | --- | --- | --- | --- |
| 1 | 2.3 | 1.0 | 5.0 | -3.3 | -4.6 | 1.8 | 0.2 | -5.5 | -2.5 |
| 3 | 0.8 | 2.7 | 0.8 | 0.1 | -0.2 | -0.9 | -5.7 | -0.3 | -1.3 |
| 5 | -3.1 | -3.8 | -5.8 | 3.2 | 4.8 | -0.9 | 5.5 | 5.8 | 3.8 |
| 7 | -5.1 | -3.1 | -4.6 | 7.0 | -6.1 | -0.7 | 16.8 | 9.3 | 0.9 |
| 9 | -7.0 | -5.2 | -4.6 | 1.2 | -6.4 | 11.3 | 23.6 | 6.9 | 4.8 |
| 11 | -9.3 | -0.9 | -3.9 | 2.4 | 0.1 | 11.5 | 22.1 | 2.9 | 12.1 |
| 13 | -11.7 | 0.8 | -3.9 | 2.7 | 8.7 | 13.8 | 24.5 | 6.7 | 12.1 |
| 15 | -8.7 | -3.5 | -3.0 | 5.3 | 4.8 | 17.1 | 23.2 | 8.7 | 7.7 |
| 17 | -4.2 | -6.3 | -0.5 | 7.7 | 8.6 | 24.6 | 17.3 | 11.3 | -1.3 |
| 19 | -6.2 | -0.2 | -7.1 | 5.3 | -0.4 | 32.4 | 17.4 | 16.7 | 12.5 |
| 21 | -11.2 | -5.3 | 0.9 | 4.2 | 4.4 | 33.9 | 15.0 | 21.9 | 26.5 |
| 23 | -9.2 | -8.0 | -2.5 | 7.4 | 5.0 | 39.7 | 27.5 | 21.6 | 13.2 |
| 25 | -8.0 | -5.6 | -8.7 | 9.5 | 5.7 | 39.7 | 33.3 | 19.0 | 22.5 |
| 27 | -10.8 | -5.1 | -8.3 | 8.7 | 10.1 | 25.8 | 29.2 | 10.9 | 19.3 |
| 29 | -9.0 | -12.3 | -3.1 | 13.0 | 10.1 | 32.2 | 29.0 | 11.2 | 21.1 |
| 31 | -7.5 | -10.0 | -2.4 | 14.1 | 10.6 | 32.2 | 24.3 | 19.5 | 34.0 |
| 33 | -6.1 | -8.4 | 0.1 | 11.0 | 16.1 | 40.9 | 23.7 | 10.3 | 30.1 |
| 35 | -6.0 | -8.3 | -3.6 | 10.2 | 14.0 | 38.6 | 29.0 | 11.9 | 21.3 |
| 37 | -9.4 | -6.5 | -0.9 | 11.7 | 19.7 | 38.8 | 31.3 | 10.6 | 28.0 |
| 39 | -8.5 | -10.4 | 0.5 | 4.5 | 18.5 | 39.9 | 26.2 | 20.5 | 24.6 |

The mean of the last three values, over the heat of melting of 122 meV per atom, is the run's rise, which is about the share of the box that melted between those times. It misses what melted sooner, so it can be small in a hot run whose slab has gone. Its error is from the scatter between successive values, taken 1.6 times since they are correlated. The table also gives the share of each element's atoms in the slab that ended within 1.5 Å of where they began, and the share of the melt's atoms within 0.7 Å of the crystal's lattice, carried on beyond its faces, at the start and at the end. A run melts if its rise is over 6% and over twice its error. If instead no element kept 30% of its places, its slab counts as gone, by melting while it settled, provided that a colder run melted. Otherwise it has only left its places, as sliding would do too. It grows if half the melt ends on the lattice, or if the enthalpy fell by 6% and the share on the lattice rose by 10 points, since a cold melt also gives out heat by relaxing.

| T (K) | Rise (%) | Si kept (%) | Cu kept (%) | Ga kept (%) | Sb kept (%) | La kept (%) | Melt on the lattice (%) | Verdict |
| --- | --- | --- | --- | --- | --- | --- | --- | --- |
| 540 | -7 ± 2 | 100 | 93 | 96 | 94 | 100 | 3 to 6 | steady |
| 650 | -7 ± 3 | 98 | 90 | 92 | 88 | 100 | 3 to 3 | steady |
| 760 | -1 ± 3 | 99 | 85 | 83 | 90 | 100 | 2 to 2 | steady |
| 870 | 7 ± 2 | 65 | 66 | 67 | 87 | 100 | 3 to 3 | melts |
| 980 | 14 ± 4 | 54 | 50 | 62 | 81 | 100 | 3 to 2 | melts |
| 1090 | 32 ± 4 | 0 | 0 | 4 | 1 | 0 | 3 to 1 | melts |
| 1190 | 24 ± 4 | 18 | 23 | 0 | 43 | 100 | 1 to 2 | melts |
| 1300 | 12 ± 4 | 0 | 2 | 0 | 1 | 0 | 1 to 3 | melts |
| 1410 | 20 ± 6 | 0 | 1 | 0 | 3 | 0 | 2 to 2 | melts |

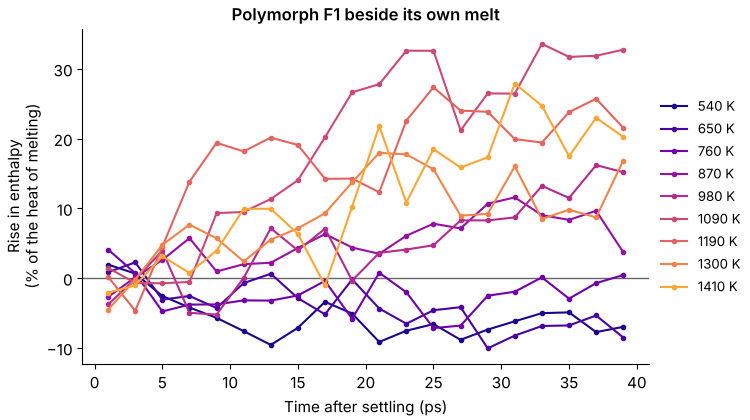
The enthalpy of a box of polymorph F1 and its melt against time, at 9 temperatures, from each run's start and as a share of the heat of melting. A rising line is melting, and a falling one is growth or a relaxing melt. A level line is a slab that neither melts nor grows, or one that has already gone.

Beside its own melt it melted from 870 K, and at 760 K did not clearly melt in 40 ps. It was never seen to grow, so the melting point may be well below 870 K, and below runs in which the slab stood. A complex crystal grows far more slowly than it melts, and a slab this thin can melt a little below the bulk. This is melting to a liquid of the same composition, and a real sample may first split into other compounds, which takes longer than any of these runs.

## Runs at fixed temperatures

Independent runs began from the crystal at rest. Each settled for 10 ps and was measured for 20 ps at zero pressure, and then ran for 20 ps in its mean cell with a weak thermostat, so that the vibrations are undisturbed. The temperatures were chosen from the runs above. The enthalpy is measured from the crystal at rest, and errors are from five blocks.

| T set (K) | T found (K) | Enthalpy (meV/atom) | V (Å³/atom) | a (Å) | b (Å) | c (Å) | α (°) | β (°) | γ (°) |
| --- | --- | --- | --- | --- | --- | --- | --- | --- | --- |
| 300 | 303 | 80.1 ± 1.1 | 18.291 ± 0.009 | 4.147 ± 0.003 | 6.145 ± 0.006 | 18.362 ± 0.015 | 94.35 ± 0.07 | 89.95 ± 0.02 | 109.73 ± 0.05 |
| 425 | 425 | 113.5 ± 1.0 | 18.416 ± 0.006 | 4.163 ± 0.001 | 6.150 ± 0.006 | 18.418 ± 0.023 | 94.49 ± 0.06 | 90.09 ± 0.04 | 109.84 ± 0.04 |
| 550 | 556 | 149.9 ± 1.5 | 18.552 ± 0.009 | 4.176 ± 0.004 | 6.164 ± 0.002 | 18.455 ± 0.018 | 94.45 ± 0.12 | 90.03 ± 0.08 | 109.86 ± 0.03 |
| 675 | 668 | 183.0 ± 2.0 | 18.663 ± 0.015 | 4.179 ± 0.007 | 6.164 ± 0.008 | 18.546 ± 0.042 | 94.40 ± 0.14 | 89.89 ± 0.07 | 109.81 ± 0.05 |
| 800 | 793 | 223.1 ± 2.1 | 18.829 ± 0.016 | 4.200 ± 0.004 | 6.171 ± 0.011 | 18.614 ± 0.022 | 94.09 ± 0.22 | 89.97 ± 0.20 | 110.01 ± 0.05 |

A run that is still changing shows a drift. These are successive tenths of each measured stretch, as the enthalpy in meV per atom and V in Å³ per atom.

| Tenth | 300 K | 425 K | 550 K | 675 K | 800 K |
| --- | --- | --- | --- | --- | --- |
| 1 | 75.0, 18.250 | 116.1, 18.437 | 155.1, 18.510 | 186.4, 18.667 | 221.6, 18.820 |
| 2 | 76.8, 18.297 | 114.9, 18.433 | 150.8, 18.523 | 189.7, 18.714 | 228.1, 18.855 |
| 3 | 80.2, 18.282 | 112.7, 18.396 | 146.4, 18.550 | 178.6, 18.618 | 235.0, 18.921 |
| 4 | 80.9, 18.269 | 114.4, 18.419 | 150.9, 18.569 | 182.5, 18.637 | 224.9, 18.849 |
| 5 | 79.8, 18.307 | 115.8, 18.412 | 142.2, 18.547 | 189.6, 18.704 | 220.9, 18.779 |
| 6 | 81.5, 18.334 | 115.7, 18.407 | 148.5, 18.559 | 184.7, 18.703 | 214.1, 18.812 |
| 7 | 80.9, 18.306 | 110.5, 18.407 | 152.7, 18.589 | 179.8, 18.677 | 221.0, 18.785 |
| 8 | 80.9, 18.297 | 110.8, 18.399 | 153.8, 18.529 | 176.4, 18.632 | 223.6, 18.861 |
| 9 | 84.1, 18.286 | 114.5, 18.436 | 148.7, 18.523 | 179.2, 18.607 | 220.5, 18.828 |
| 10 | 81.0, 18.278 | 109.8, 18.417 | 150.1, 18.623 | 183.1, 18.675 | 221.3, 18.778 |

Straight lines were put through the runs at 300, 425, 550 and 675 K. They take the two coldest runs, and further ones for as long as the framework stands, no element diffuses and the relaxed frame stays within 3 meV per atom of the coldest's (below). A line's slope is Σ (T − T̄) y / Σ (T − T̄)², where T is the temperature found and Σ (T − T̄)² = 75218 K². With y = ln V, the volume's expansion is 4.166/75218 = 55 ± 2 × 10⁻⁶/K. The same for a, b and c gives 22 ± 4, 10 ± 4 and 26 ± 6 × 10⁻⁶/K. With y the enthalpy in meV, the heat capacity is 21162/75218 = 0.2813 meV/K per atom, or 3.26 ± 0.07 k. The errors are from the blocks' errors, or from the points' scatter about the line where that is larger. These are means over that range with classical nuclei, and a classical harmonic crystal has exactly 3 k.

## Whether it survives

The last frame of each run was relaxed at 0 K, cell and all. A crystal that only vibrated returns to its starting energy, one that gathered defects ends above it, and an end below it is a lower structure or distortion that this box can hold. The framework counts as standing if the order's mean over the atoms is over 0.2 and some element's is over 0.3.

| T (K) | Si order | Cu order | Ga order | Sb order | La order | Mean order | Relaxed energy (meV/atom) | Relaxed V (Å³/atom) | Atoms off their sites |
| --- | --- | --- | --- | --- | --- | --- | --- | --- | --- |
| 300 | 0.98 | 0.96 | 0.99 | 0.97 | 0.99 | 0.97 | 0.0 | 18.031 | 0 |
| 425 | 0.96 | 0.94 | 0.99 | 0.96 | 0.98 | 0.96 | 0.0 | 18.032 | 0 |
| 550 | 0.95 | 0.92 | 0.98 | 0.94 | 0.97 | 0.94 | 0.0 | 18.031 | 0 |
| 675 | 0.93 | 0.89 | 0.96 | 0.92 | 0.97 | 0.92 | 1.4 | 18.042 | 1 Cu |
| 800 | 0.92 | 0.87 | 0.95 | 0.91 | 0.96 | 0.90 | 3.4 | 18.060 | 2 Cu |

The framework stood for 50 ps at 300, 425, 550, 675 and 800 K. Relaxed at 0 K, the last frame from 300, 425 and 550 K returned to the starting structure. That from 800 K ended 3.4 meV per atom above the starting structure, with 2 atoms more than 0.7 Å from any starting site of their element, and 675 K gave a higher state too. No element's own diffusion was resolved while the framework stood.

## Thermal motion

The atoms' paths were followed over the last 40 ps of each run.

The mean squared displacement of Si, in Å²:

| Time (ps) | 300 K | 425 K | 550 K | 675 K | 800 K |
| --- | --- | --- | --- | --- | --- |
| 0.05 | 0.039 | 0.055 | 0.075 | 0.091 | 0.109 |
| 0.10 | 0.046 | 0.068 | 0.097 | 0.121 | 0.154 |
| 0.15 | 0.052 | 0.076 | 0.107 | 0.135 | 0.175 |
| 0.26 | 0.048 | 0.072 | 0.099 | 0.125 | 0.166 |
| 0.46 | 0.042 | 0.063 | 0.089 | 0.114 | 0.154 |
| 0.77 | 0.043 | 0.064 | 0.091 | 0.114 | 0.152 |
| 1.33 | 0.045 | 0.069 | 0.096 | 0.120 | 0.159 |
| 2.29 | 0.044 | 0.065 | 0.093 | 0.117 | 0.158 |
| 3.98 | 0.045 | 0.064 | 0.093 | 0.117 | 0.156 |
| 6.02 | 0.045 | 0.065 | 0.090 | 0.117 | 0.157 |
| 8.01 | 0.045 | 0.066 | 0.091 | 0.117 | 0.155 |
| 10.00 | 0.041 | 0.067 | 0.098 | 0.117 | 0.158 |
| 11.98 | 0.042 | 0.062 | 0.094 | 0.115 | 0.160 |
| 13.97 | 0.045 | 0.069 | 0.091 | 0.118 | 0.156 |
| 16.01 | 0.043 | 0.069 | 0.087 | 0.116 | 0.159 |

The mean squared displacement of Cu, in Å²:

| Time (ps) | 300 K | 425 K | 550 K | 675 K | 800 K |
| --- | --- | --- | --- | --- | --- |
| 0.05 | 0.026 | 0.036 | 0.048 | 0.058 | 0.069 |
| 0.10 | 0.064 | 0.093 | 0.123 | 0.149 | 0.181 |
| 0.15 | 0.077 | 0.115 | 0.156 | 0.192 | 0.240 |
| 0.26 | 0.068 | 0.106 | 0.146 | 0.188 | 0.251 |
| 0.46 | 0.057 | 0.091 | 0.126 | 0.164 | 0.228 |
| 0.77 | 0.057 | 0.087 | 0.119 | 0.151 | 0.207 |
| 1.33 | 0.059 | 0.092 | 0.126 | 0.163 | 0.230 |
| 2.29 | 0.058 | 0.088 | 0.120 | 0.162 | 0.240 |
| 3.98 | 0.058 | 0.089 | 0.125 | 0.168 | 0.263 |
| 6.02 | 0.058 | 0.089 | 0.121 | 0.173 | 0.277 |
| 8.01 | 0.058 | 0.091 | 0.122 | 0.183 | 0.294 |
| 10.00 | 0.054 | 0.094 | 0.123 | 0.188 | 0.309 |
| 11.98 | 0.057 | 0.089 | 0.125 | 0.195 | 0.310 |
| 13.97 | 0.059 | 0.089 | 0.129 | 0.189 | 0.325 |
| 16.01 | 0.058 | 0.090 | 0.119 | 0.202 | 0.311 |

The mean squared displacement of Ga, in Å²:

| Time (ps) | 300 K | 425 K | 550 K | 675 K | 800 K |
| --- | --- | --- | --- | --- | --- |
| 0.05 | 0.022 | 0.033 | 0.043 | 0.052 | 0.064 |
| 0.10 | 0.055 | 0.084 | 0.108 | 0.134 | 0.168 |
| 0.15 | 0.069 | 0.109 | 0.140 | 0.180 | 0.232 |
| 0.26 | 0.080 | 0.131 | 0.166 | 0.232 | 0.307 |
| 0.46 | 0.065 | 0.113 | 0.149 | 0.229 | 0.341 |
| 0.77 | 0.051 | 0.081 | 0.108 | 0.154 | 0.242 |
| 1.33 | 0.064 | 0.111 | 0.145 | 0.211 | 0.294 |
| 2.29 | 0.058 | 0.093 | 0.133 | 0.201 | 0.281 |
| 3.98 | 0.061 | 0.097 | 0.130 | 0.194 | 0.282 |
| 6.02 | 0.062 | 0.101 | 0.131 | 0.194 | 0.282 |
| 8.01 | 0.059 | 0.100 | 0.136 | 0.197 | 0.287 |
| 10.00 | 0.064 | 0.107 | 0.134 | 0.193 | 0.266 |
| 11.98 | 0.057 | 0.093 | 0.127 | 0.189 | 0.336 |
| 13.97 | 0.066 | 0.101 | 0.136 | 0.182 | 0.283 |
| 16.01 | 0.067 | 0.093 | 0.134 | 0.212 | 0.250 |

The mean squared displacement of Sb, in Å²:

| Time (ps) | 300 K | 425 K | 550 K | 675 K | 800 K |
| --- | --- | --- | --- | --- | --- |
| 0.05 | 0.014 | 0.021 | 0.027 | 0.033 | 0.038 |
| 0.10 | 0.043 | 0.063 | 0.081 | 0.099 | 0.116 |
| 0.15 | 0.066 | 0.098 | 0.126 | 0.157 | 0.185 |
| 0.26 | 0.081 | 0.126 | 0.164 | 0.211 | 0.257 |
| 0.46 | 0.048 | 0.081 | 0.111 | 0.151 | 0.211 |
| 0.77 | 0.053 | 0.080 | 0.107 | 0.138 | 0.177 |
| 1.33 | 0.056 | 0.091 | 0.119 | 0.155 | 0.197 |
| 2.29 | 0.054 | 0.081 | 0.108 | 0.147 | 0.192 |
| 3.98 | 0.054 | 0.082 | 0.114 | 0.151 | 0.194 |
| 6.02 | 0.053 | 0.083 | 0.111 | 0.149 | 0.200 |
| 8.01 | 0.053 | 0.087 | 0.115 | 0.152 | 0.193 |
| 10.00 | 0.052 | 0.089 | 0.117 | 0.151 | 0.202 |
| 11.98 | 0.054 | 0.085 | 0.114 | 0.146 | 0.207 |
| 13.97 | 0.055 | 0.085 | 0.116 | 0.143 | 0.190 |
| 16.01 | 0.055 | 0.085 | 0.112 | 0.151 | 0.198 |

The mean squared displacement of La, in Å²:

| Time (ps) | 300 K | 425 K | 550 K | 675 K | 800 K |
| --- | --- | --- | --- | --- | --- |
| 0.05 | 0.013 | 0.019 | 0.025 | 0.029 | 0.033 |
| 0.10 | 0.039 | 0.057 | 0.076 | 0.090 | 0.102 |
| 0.15 | 0.058 | 0.085 | 0.114 | 0.136 | 0.156 |
| 0.26 | 0.052 | 0.078 | 0.107 | 0.132 | 0.155 |
| 0.46 | 0.047 | 0.074 | 0.100 | 0.121 | 0.147 |
| 0.77 | 0.040 | 0.059 | 0.081 | 0.101 | 0.119 |
| 1.33 | 0.043 | 0.068 | 0.092 | 0.114 | 0.128 |
| 2.29 | 0.044 | 0.062 | 0.083 | 0.107 | 0.126 |
| 3.98 | 0.043 | 0.064 | 0.086 | 0.103 | 0.127 |
| 6.02 | 0.042 | 0.063 | 0.086 | 0.107 | 0.128 |
| 8.01 | 0.041 | 0.066 | 0.085 | 0.105 | 0.124 |
| 10.00 | 0.040 | 0.066 | 0.087 | 0.102 | 0.127 |
| 11.98 | 0.041 | 0.063 | 0.089 | 0.101 | 0.134 |
| 13.97 | 0.041 | 0.065 | 0.088 | 0.105 | 0.126 |
| 16.01 | 0.042 | 0.061 | 0.086 | 0.101 | 0.115 |

U is the variance of an atom's position along one direction, for the atoms that kept to one site, with their mean position over each picosecond within 1 Å of it, and B = 8π²U is the thermal factor that diffraction would measure. Their errors are from the scatter among copies of one site, and from how far the run was off its temperature, and are doubled, since the copies don't move independently. The counts and the furthest move compare an atom's mean position in the last picosecond with that in the first, so they leave out vibration and fast turning. D is a sixth of the slope of the mean squared displacement, between a tenth and four tenths of the run. It is resolved if it's over three times its error, from resampling the atoms, and ten atoms went beyond 2 Å, or if it's over twice its error and five went beyond 6 Å. The element then diffuses if two went beyond 6 Å, and otherwise D is an upper limit. Short of that, it changes place if any atom went beyond 2 Å, and strays if over a quarter of its atoms didn't keep to one site. Otherwise it vibrates, off its site if half its atoms ended over 0.5 Å from any.

| T (K) | Element | Atoms | Kept one site | Median from a site (Å) | U (Å²) | B (Å²) | Over 2 Å | Over 6 Å | Furthest (Å) | D (cm²/s) | Verdict |
| --- | --- | --- | --- | --- | --- | --- | --- | --- | --- | --- | --- |
| 300 | Si | 60 | 60 | 0.01 | 0.0073 ± 0.0002 | 0.57 ± 0.01 | 0 | 0 | 0.1 | not resolved | vibrates |
| 300 | Cu | 120 | 120 | 0.02 | 0.0095 ± 0.0002 | 0.75 ± 0.02 | 0 | 0 | 0.1 | not resolved | vibrates |
| 300 | Ga | 12 | 12 | 0.02 | 0.0102 ± 0.0004 | 0.81 ± 0.03 | 0 | 0 | 0.1 | not resolved | vibrates |
| 300 | Sb | 72 | 72 | 0.02 | 0.0090 ± 0.0002 | 0.71 ± 0.02 | 0 | 0 | 0.1 | not resolved | vibrates |
| 300 | La | 24 | 24 | 0.02 | 0.0069 ± 0.0002 | 0.54 ± 0.02 | 0 | 0 | 0.1 | not resolved | vibrates |
| 425 | Si | 60 | 60 | 0.02 | 0.0109 ± 0.0001 | 0.86 ± 0.01 | 0 | 0 | 0.1 | not resolved | vibrates |
| 425 | Cu | 120 | 120 | 0.03 | 0.0147 ± 0.0002 | 1.16 ± 0.01 | 0 | 0 | 0.1 | not resolved | vibrates |
| 425 | Ga | 12 | 12 | 0.04 | 0.0169 ± 0.0006 | 1.34 ± 0.05 | 0 | 0 | 0.1 | not resolved | vibrates |
| 425 | Sb | 72 | 72 | 0.03 | 0.0140 ± 0.0002 | 1.10 ± 0.02 | 0 | 0 | 0.1 | not resolved | vibrates |
| 425 | La | 24 | 24 | 0.02 | 0.0105 ± 0.0003 | 0.83 ± 0.02 | 0 | 0 | 0.1 | not resolved | vibrates |
| 550 | Si | 60 | 60 | 0.03 | 0.0154 ± 0.0004 | 1.21 ± 0.03 | 0 | 0 | 0.1 | not resolved | vibrates |
| 550 | Cu | 120 | 120 | 0.04 | 0.0203 ± 0.0005 | 1.60 ± 0.04 | 0 | 0 | 0.1 | not resolved | vibrates |
| 550 | Ga | 12 | 12 | 0.04 | 0.0221 ± 0.0011 | 1.74 ± 0.08 | 0 | 0 | 0.1 | not resolved | vibrates |
| 550 | Sb | 72 | 72 | 0.04 | 0.0187 ± 0.0005 | 1.48 ± 0.04 | 0 | 0 | 0.2 | not resolved | vibrates |
| 550 | La | 24 | 24 | 0.03 | 0.0143 ± 0.0005 | 1.13 ± 0.04 | 0 | 0 | 0.1 | not resolved | vibrates |
| 675 | Si | 60 | 60 | 0.04 | 0.0195 ± 0.0004 | 1.54 ± 0.03 | 0 | 0 | 0.2 | not resolved | vibrates |
| 675 | Cu | 120 | 118 | 0.05 | 0.0258 ± 0.0006 | 2.04 ± 0.05 | 2 | 0 | 2.5 | not resolved | changes place |
| 675 | Ga | 12 | 12 | 0.08 | 0.0332 ± 0.0040 | 2.62 ± 0.31 | 0 | 0 | 0.4 | not resolved | vibrates |
| 675 | Sb | 72 | 72 | 0.06 | 0.0250 ± 0.0008 | 1.97 ± 0.06 | 0 | 0 | 0.3 | not resolved | vibrates |
| 675 | La | 24 | 24 | 0.06 | 0.0177 ± 0.0005 | 1.40 ± 0.04 | 0 | 0 | 0.1 | not resolved | vibrates |
| 800 | Si | 60 | 60 | 0.06 | 0.0261 ± 0.0008 | 2.06 ± 0.06 | 0 | 0 | 0.3 | not resolved | vibrates |
| 800 | Cu | 120 | 113 | 0.08 | 0.0344 ± 0.0009 | 2.72 ± 0.07 | 4 | 0 | 2.6 | not resolved | changes place |
| 800 | Ga | 12 | 12 | 0.08 | 0.0487 ± 0.0077 | 3.84 ± 0.60 | 0 | 0 | 0.3 | not resolved | vibrates |
| 800 | Sb | 72 | 72 | 0.08 | 0.0326 ± 0.0011 | 2.58 ± 0.09 | 0 | 0 | 0.3 | not resolved | vibrates |
| 800 | La | 24 | 24 | 0.06 | 0.0212 ± 0.0006 | 1.67 ± 0.05 | 0 | 0 | 0.1 | not resolved | vibrates |

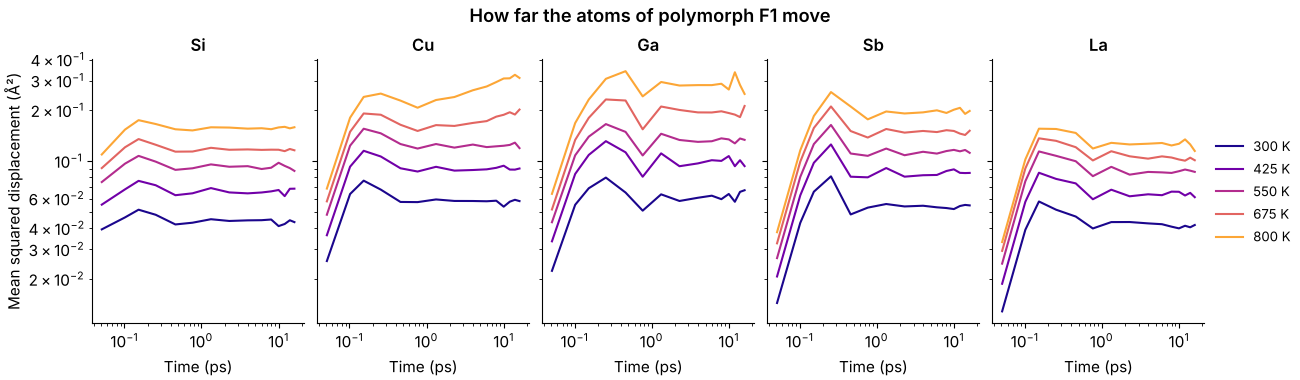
Each element's mean squared displacement against time in polymorph F1, with no defects put in. A level line is bounded motion, such as vibration or a group's turning, and one that keeps rising is hopping, diffusion or the sliding of layers or chains.

## Radial distributions

g(r) is the density of one element's atoms at a distance r from another's, over their mean density. It was gathered in the mean cell in steps of 0.05 Å, and is printed in steps of 0.1 Å from the first that isn't empty.

At 300 K:

| r (Å) | Si–Si | Si–Cu | Si–Ga | Si–Sb | Si–La | Cu–Cu | Cu–Ga | Cu–Sb | Cu–La | Ga–Ga | Ga–Sb | Ga–La | Sb–Sb | Sb–La | La–La |
| --- | --- | --- | --- | --- | --- | --- | --- | --- | --- | --- | --- | --- | --- | --- | --- |
| 2.15 | 0 | 0.07 | 0 | 0 | 0 | 0 | 0 | 0 | 0 | 0 | 0 | 0 | 0 | 0 | 0 |
| 2.25 | 0.25 | 1.65 | 0 | 0 | 0 | 0.01 | 0.28 | 0 | 0 | 0 | 0 | 0 | 0 | 0 | 0 |
| 2.35 | 4.47 | 6.15 | 0 | 0 | 0 | 0.17 | 3.09 | 0.02 | 0 | 0 | 0 | 0 | 0 | 0 | 0 |
| 2.45 | 8.70 | 7.95 | 0 | 0.02 | 0 | 1.74 | 4.56 | 0.87 | 0 | 0 | 0 | 0 | 0 | 0 | 0 |
| 2.55 | 7.99 | 5.53 | 0 | 0.37 | 0 | 4.47 | 3.90 | 4.33 | 0 | 0 | 0.43 | 0 | 0 | 0 | 0 |
| 2.65 | 4.02 | 2.69 | 0 | 0.92 | 0 | 4.48 | 2.97 | 6.28 | 0 | 0 | 4.29 | 0 | 0 | 0 | 0 |
| 2.75 | 0.94 | 0.89 | 0 | 0.32 | 0 | 2.46 | 1.20 | 5.41 | 0 | 0 | 6.83 | 0 | 0 | 0 | 0 |
| 2.85 | 0.21 | 0.19 | 0 | 0.03 | 0 | 1.16 | 0.35 | 2.67 | 0.03 | 0 | 4.32 | 0 | 0 | 0 | 0 |
| 2.95 | 0.04 | 0.02 | 0 | 0 | 0.04 | 0.71 | 0.08 | 0.93 | 0.31 | 0 | 2.90 | 0.14 | 0.06 | 0 | 0 |
| 3.05 | 0.01 | 0 | 0 | 0 | 0.71 | 0.38 | 0.01 | 0.26 | 1.43 | 0 | 2.16 | 2.09 | 0.29 | 0.09 | 0 |
| 3.15 | 0.02 | 0 | 0 | 0.07 | 3.12 | 0.21 | 0 | 0.07 | 3.12 | 0 | 0.75 | 8.86 | 0.82 | 1.72 | 0 |
| 3.25 | 0.25 | 0 | 0 | 0.37 | 5.04 | 0.13 | 0 | 0.07 | 3.62 | 0 | 0.17 | 12.16 | 1.24 | 6.03 | 0 |
| 3.35 | 1.22 | 0 | 0 | 1.09 | 3.12 | 0.15 | 0 | 0.18 | 2.94 | 0 | 0.16 | 6.88 | 1.94 | 8.50 | 0 |
| 3.45 | 3.42 | 0.01 | 0 | 2.08 | 0.97 | 0.18 | 0 | 0.28 | 1.98 | 0 | 0.37 | 2.49 | 2.61 | 5.04 | 0 |
| 3.55 | 3.83 | 0.07 | 0 | 2.03 | 0.13 | 0.20 | 0 | 0.40 | 1.87 | 0 | 1.37 | 0.40 | 2.48 | 2.86 | 0 |
| 3.65 | 2.26 | 0.28 | 0 | 1.31 | 0.02 | 0.38 | 0.01 | 0.42 | 1.63 | 0 | 2.94 | 0.05 | 2.43 | 2.09 | 0 |
| 3.75 | 1.39 | 0.85 | 0.01 | 0.68 | 0 | 0.63 | 0.08 | 0.36 | 1.01 | 0.59 | 2.67 | 0 | 2.53 | 1.56 | 0 |
| 3.85 | 2.28 | 1.44 | 0.02 | 0.47 | 0.04 | 0.89 | 0.41 | 0.43 | 0.43 | 1.35 | 2.08 | 0 | 1.73 | 1.49 | 0.16 |
| 3.95 | 3.37 | 1.99 | 0.08 | 0.82 | 0.13 | 0.97 | 0.88 | 0.48 | 0.17 | 4.48 | 1.89 | 0 | 1.20 | 1.74 | 0.89 |
| 4.05 | 4.17 | 2.17 | 0.75 | 1.42 | 0.41 | 1.28 | 1.23 | 0.45 | 0.19 | 8.54 | 2.30 | 0 | 1.86 | 1.32 | 5.26 |
| 4.15 | 3.75 | 1.77 | 1.56 | 1.70 | 0.67 | 1.63 | 1.07 | 0.42 | 0.31 | 12.23 | 1.63 | 0 | 2.43 | 0.62 | 8.85 |
| 4.25 | 1.91 | 1.34 | 1.25 | 1.35 | 0.51 | 1.32 | 0.48 | 0.66 | 0.26 | 7.69 | 1.19 | 0 | 1.81 | 0.14 | 6.18 |
| 4.35 | 0.48 | 1.30 | 0.31 | 1.10 | 0.20 | 0.97 | 0.43 | 0.95 | 0.14 | 4.54 | 1.18 | 0 | 1.11 | 0.03 | 4.27 |
| 4.45 | 0.08 | 1.21 | 0.03 | 1.14 | 0.03 | 1.10 | 1.05 | 0.94 | 0.04 | 0.90 | 0.76 | 0 | 0.91 | 0.01 | 2.68 |
| 4.55 | 0.19 | 1.02 | 0.01 | 1.00 | 0.01 | 1.17 | 2.50 | 1.01 | 0 | 0.35 | 0.27 | 0 | 0.66 | 0 | 0.95 |
| 4.65 | 0.76 | 1.21 | 0 | 0.50 | 0 | 1.31 | 3.49 | 1.30 | 0.03 | 0 | 0.04 | 0 | 0.30 | 0 | 0.19 |
| 4.75 | 1.55 | 2.06 | 0 | 0.24 | 0 | 1.34 | 3.93 | 1.69 | 0.16 | 0 | 0.05 | 0 | 0.12 | 0 | 0 |
| 4.85 | 1.50 | 2.73 | 0.05 | 0.34 | 0 | 1.21 | 3.98 | 1.98 | 0.40 | 0 | 0.32 | 0 | 0.03 | 0 | 0 |
| 4.95 | 0.68 | 2.25 | 0.28 | 0.56 | 0.01 | 0.94 | 3.30 | 1.96 | 0.66 | 0 | 1.23 | 0 | 0.07 | 0 | 0 |
| 5.05 | 0.14 | 1.14 | 0.80 | 0.80 | 0.10 | 0.53 | 1.93 | 1.47 | 1.27 | 0 | 2.64 | 0 | 0.22 | 0.01 | 0 |
| 5.15 | 0.04 | 0.50 | 0.86 | 0.87 | 0.37 | 0.33 | 0.69 | 0.80 | 2.18 | 0 | 2.50 | 0 | 0.50 | 0.06 | 0 |
| 5.25 | 0.15 | 0.35 | 0.46 | 0.78 | 0.55 | 0.40 | 0.13 | 0.39 | 2.67 | 0 | 1.50 | 0.01 | 0.82 | 0.22 | 0 |
| 5.35 | 0.49 | 0.33 | 0.16 | 0.72 | 0.50 | 0.52 | 0.02 | 0.25 | 2.81 | 0 | 0.52 | 0.21 | 1.14 | 0.46 | 0 |
| 5.45 | 0.80 | 0.29 | 0.04 | 0.58 | 0.47 | 0.63 | 0 | 0.23 | 2.62 | 0 | 0.12 | 1.00 | 1.00 | 0.66 | 0 |
| 5.55 | 0.79 | 0.44 | 0.03 | 0.58 | 0.32 | 0.70 | 0 | 0.35 | 2.42 | 0 | 0.02 | 1.66 | 0.61 | 0.96 | 0 |
| 5.65 | 0.81 | 0.89 | 0.26 | 0.85 | 0.24 | 0.80 | 0 | 0.62 | 1.81 | 0 | 0.02 | 1.67 | 0.27 | 1.90 | 0 |
| 5.75 | 0.89 | 1.25 | 0.83 | 1.32 | 0.48 | 0.83 | 0 | 0.94 | 1.06 | 0.07 | 0.15 | 0.86 | 0.16 | 2.59 | 0.17 |
| 5.85 | 0.91 | 1.22 | 1.49 | 1.72 | 0.90 | 0.89 | 0.06 | 1.25 | 0.58 | 1.04 | 0.48 | 0.14 | 0.36 | 2.41 | 0.99 |
| 5.95 | 1.36 | 0.84 | 1.93 | 1.74 | 0.86 | 1.21 | 0.28 | 1.34 | 0.33 | 3.65 | 0.90 | 0.02 | 1.24 | 1.71 | 4.93 |

At 425 K:

| r (Å) | Si–Si | Si–Cu | Si–Ga | Si–Sb | Si–La | Cu–Cu | Cu–Ga | Cu–Sb | Cu–La | Ga–Ga | Ga–Sb | Ga–La | Sb–Sb | Sb–La | La–La |
| --- | --- | --- | --- | --- | --- | --- | --- | --- | --- | --- | --- | --- | --- | --- | --- |
| 2.15 | 0 | 0.15 | 0 | 0 | 0 | 0 | 0.01 | 0 | 0 | 0 | 0 | 0 | 0 | 0 | 0 |
| 2.25 | 0.65 | 2.04 | 0 | 0 | 0 | 0.03 | 0.49 | 0 | 0 | 0 | 0 | 0 | 0 | 0 | 0 |
| 2.35 | 4.50 | 5.88 | 0 | 0 | 0 | 0.32 | 2.92 | 0.09 | 0 | 0 | 0 | 0 | 0 | 0 | 0 |
| 2.45 | 8.25 | 7.31 | 0 | 0.04 | 0 | 2.04 | 4.11 | 1.26 | 0 | 0 | 0.02 | 0 | 0 | 0 | 0 |
| 2.55 | 6.86 | 5.37 | 0 | 0.40 | 0 | 3.95 | 3.93 | 4.21 | 0 | 0 | 0.88 | 0 | 0 | 0 | 0 |
| 2.65 | 4.25 | 2.85 | 0 | 0.77 | 0 | 3.94 | 2.64 | 5.77 | 0 | 0 | 3.80 | 0 | 0 | 0 | 0 |
| 2.75 | 1.61 | 1.11 | 0 | 0.36 | 0 | 2.60 | 1.49 | 4.77 | 0 | 0 | 6.59 | 0 | 0 | 0 | 0 |
| 2.85 | 0.48 | 0.37 | 0 | 0.08 | 0.01 | 1.37 | 0.58 | 2.78 | 0.10 | 0 | 4.11 | 0 | 0.02 | 0 | 0 |
| 2.95 | 0.06 | 0.09 | 0 | 0.01 | 0.16 | 0.83 | 0.19 | 1.26 | 0.46 | 0 | 2.93 | 0.58 | 0.07 | 0.02 | 0 |
| 3.05 | 0.02 | 0.03 | 0 | 0.03 | 0.98 | 0.43 | 0.03 | 0.49 | 1.61 | 0 | 1.92 | 3.13 | 0.37 | 0.29 | 0 |
| 3.15 | 0.11 | 0.01 | 0 | 0.18 | 2.95 | 0.27 | 0.01 | 0.21 | 2.86 | 0 | 0.99 | 7.61 | 0.72 | 2.20 | 0 |
| 3.25 | 0.38 | 0 | 0 | 0.50 | 4.20 | 0.17 | 0 | 0.15 | 3.38 | 0 | 0.54 | 9.64 | 1.45 | 5.82 | 0 |
| 3.35 | 1.40 | 0.01 | 0 | 1.04 | 3.10 | 0.17 | 0 | 0.15 | 2.80 | 0 | 0.43 | 7.38 | 1.98 | 7.16 | 0 |
| 3.45 | 2.78 | 0.03 | 0 | 1.58 | 1.28 | 0.16 | 0 | 0.27 | 2.09 | 0 | 0.74 | 3.44 | 2.31 | 5.27 | 0 |
| 3.55 | 3.60 | 0.12 | 0 | 1.73 | 0.40 | 0.24 | 0.02 | 0.37 | 1.87 | 0 | 1.48 | 0.98 | 2.36 | 3.33 | 0 |
| 3.65 | 2.55 | 0.36 | 0 | 1.53 | 0.09 | 0.41 | 0.06 | 0.42 | 1.49 | 0.54 | 2.45 | 0.20 | 2.42 | 2.16 | 0 |
| 3.75 | 1.74 | 0.80 | 0.01 | 0.91 | 0.01 | 0.60 | 0.23 | 0.42 | 1.06 | 1.02 | 2.26 | 0.09 | 2.08 | 1.73 | 0.02 |
| 3.85 | 2.21 | 1.41 | 0.02 | 0.71 | 0.06 | 0.81 | 0.45 | 0.44 | 0.62 | 1.93 | 2.23 | 0 | 1.90 | 1.53 | 0.16 |
| 3.95 | 3.32 | 1.91 | 0.24 | 0.92 | 0.18 | 0.98 | 0.83 | 0.44 | 0.28 | 4.43 | 1.86 | 0 | 1.61 | 1.52 | 1.64 |
| 4.05 | 3.67 | 1.96 | 0.73 | 1.30 | 0.37 | 1.22 | 1.03 | 0.42 | 0.21 | 7.87 | 2.08 | 0 | 1.84 | 1.22 | 4.42 |
| 4.15 | 3.35 | 1.82 | 1.14 | 1.48 | 0.55 | 1.48 | 0.87 | 0.51 | 0.25 | 8.34 | 1.73 | 0 | 2.05 | 0.70 | 7.21 |
| 4.25 | 2.23 | 1.47 | 1.15 | 1.34 | 0.49 | 1.34 | 0.62 | 0.72 | 0.25 | 8.23 | 1.47 | 0 | 1.92 | 0.32 | 6.79 |
| 4.35 | 0.91 | 1.29 | 0.59 | 1.09 | 0.23 | 1.16 | 0.73 | 0.82 | 0.13 | 4.75 | 1.04 | 0 | 1.38 | 0.08 | 4.89 |
| 4.45 | 0.26 | 1.15 | 0.11 | 1.11 | 0.09 | 1.07 | 1.20 | 0.92 | 0.07 | 2.06 | 0.72 | 0 | 0.98 | 0.01 | 2.64 |
| 4.55 | 0.25 | 1.08 | 0.02 | 1.01 | 0.02 | 1.18 | 2.19 | 1.10 | 0.03 | 1.10 | 0.34 | 0 | 0.59 | 0.01 | 1.32 |
| 4.65 | 0.76 | 1.28 | 0.01 | 0.57 | 0.01 | 1.26 | 3.24 | 1.28 | 0.07 | 0.33 | 0.20 | 0 | 0.34 | 0 | 0.29 |
| 4.75 | 1.27 | 1.96 | 0.02 | 0.35 | 0 | 1.25 | 3.79 | 1.60 | 0.19 | 0 | 0.14 | 0 | 0.15 | 0 | 0.07 |
| 4.85 | 1.34 | 2.44 | 0.05 | 0.40 | 0.01 | 1.17 | 3.47 | 1.81 | 0.36 | 0.10 | 0.41 | 0 | 0.07 | 0 | 0.01 |
| 4.95 | 0.84 | 2.19 | 0.30 | 0.57 | 0.03 | 0.91 | 3.11 | 1.82 | 0.68 | 0 | 1.27 | 0 | 0.07 | 0 | 0 |
| 5.05 | 0.30 | 1.33 | 0.63 | 0.74 | 0.10 | 0.65 | 2.13 | 1.43 | 1.31 | 0 | 1.99 | 0 | 0.23 | 0.01 | 0 |
| 5.15 | 0.12 | 0.69 | 0.78 | 0.79 | 0.33 | 0.47 | 1.02 | 0.99 | 2.00 | 0 | 2.24 | 0 | 0.53 | 0.06 | 0 |
| 5.25 | 0.19 | 0.41 | 0.53 | 0.85 | 0.54 | 0.43 | 0.40 | 0.55 | 2.61 | 0 | 1.63 | 0.03 | 0.79 | 0.21 | 0 |
| 5.35 | 0.41 | 0.33 | 0.24 | 0.67 | 0.47 | 0.50 | 0.19 | 0.33 | 2.64 | 0 | 0.81 | 0.44 | 0.93 | 0.44 | 0 |
| 5.45 | 0.67 | 0.35 | 0.11 | 0.63 | 0.49 | 0.63 | 0.04 | 0.27 | 2.60 | 0 | 0.29 | 0.96 | 0.84 | 0.71 | 0 |
| 5.55 | 0.84 | 0.51 | 0.08 | 0.63 | 0.32 | 0.71 | 0.01 | 0.36 | 2.38 | 0 | 0.10 | 1.51 | 0.68 | 1.04 | 0 |
| 5.65 | 0.91 | 0.83 | 0.33 | 0.88 | 0.32 | 0.81 | 0.01 | 0.64 | 1.85 | 0.22 | 0.09 | 1.41 | 0.44 | 1.82 | 0.04 |
| 5.75 | 0.85 | 1.13 | 0.77 | 1.23 | 0.54 | 0.86 | 0.02 | 0.89 | 1.17 | 0.54 | 0.28 | 0.80 | 0.33 | 2.37 | 0.37 |
| 5.85 | 1.00 | 1.16 | 1.39 | 1.48 | 0.76 | 0.97 | 0.12 | 1.16 | 0.69 | 2.02 | 0.44 | 0.32 | 0.61 | 2.28 | 1.92 |
| 5.95 | 1.49 | 0.94 | 1.82 | 1.63 | 0.75 | 1.24 | 0.32 | 1.31 | 0.39 | 3.98 | 0.77 | 0.14 | 1.40 | 1.82 | 4.82 |
